# Powder patterns and thermal motion: PoPtO3, polymorph S1

DFT here is VASP in r²SCAN+rVV10.

The nominal charges in PoPtO3 are Po +2, Pt +4 and O -2.

The potential here is PET-MAD (pet-mad-s v1.6.0), an open one that learned r²SCAN and covers these elements. It has no spin–orbit coupling, and no bar covers that. Po is given a mass of 208.98, and the heat and damage of radioactive decay are left out.

A powder pattern is how a laboratory would recognise the phase. The lines' places follow from the cell by Bragg's law, λ = 2d sin θ, and their strengths from the structure factor F = Σ f·exp(−2π² g·U·g)·exp(2πi g·r), summed over the atoms. Here g is the reciprocal vector of length 1/d, r an atom's place, U its tensor of mean square displacements, and f its scattering strength. For X-rays f starts at the atomic number and falls with sin θ/λ, and for neutrons it's a fixed length, which doesn't grow with the atomic number. Both come from standard tables for neutral, natural atoms. The wavelength is set to λ = 1.5406 Å (copper Kα₁) throughout.

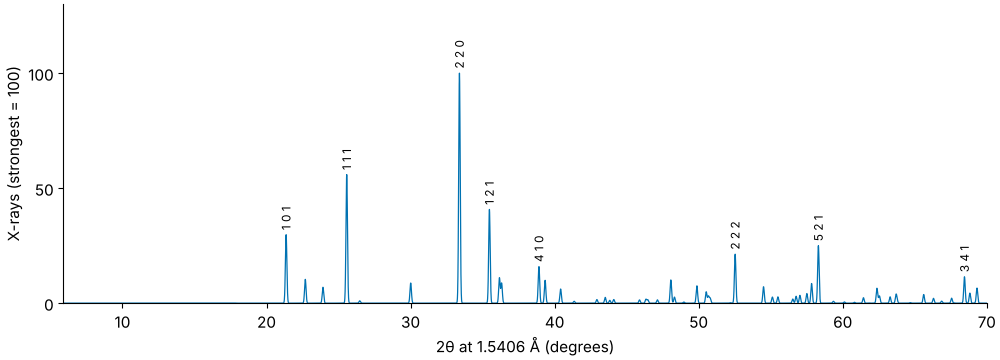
The calculated powder pattern of S1, for X-rays. Lines are given a full width of 0.12°, and some strong peaks are labelled, in the conventional cell of S1, by the reflection that adds the most at their top.

## Polymorph S1

DFT's static cell, in Pnma, has a = 9.890, b = 6.335 and c = 4.588 Å, with α = 90.0°, β = 90.0° and γ = 90.0°. The thermal strain comes from PET-MAD's phonons in twelve strained cells. To first order it is the elastic compliance times Σ E·γ/V, where E is a mode's energy with its zero-point part, γ its Grüneisen tensor and V the volume. At 300 K that gives 0.37%, 0.58% and −0.23% along a, b and c. The cell then has a = 9.926, b = 6.372 and c = 4.577 Å, with α = 90.0°, β = 90.0° and γ = 90.0°, which is 0.7% larger in volume. The fractional coordinates are left as DFT's.

### Thermal motion

An atom of mass m has U = Σ E·e·e*/(m·ω²), averaged over the mesh's wave vectors and summed over the branches, where E is a mode's energy with its zero-point part and e the atom's part of its eigenvector. These come from PET-MAD's harmonic phonons, on a mesh of 14×10×6. A finite mesh misses a little of the longest waves' motion. At 300 K the distinct sites have the following, in Å², with B = 8π²U for the mean.

| Element and Wyckoff letter | x | y | z | Least U | Middle | Greatest | Mean U | B |
| --- | --- | --- | --- | --- | --- | --- | --- | --- |
| O c | 0.3984 | 0.7500 | 0.8476 | 0.0060 | 0.0062 | 0.0083 | 0.0068 | 0.54 |
| O d | 0.3386 | 0.4900 | 0.2630 | 0.0058 | 0.0069 | 0.0187 | 0.0105 | 0.83 |
| Pt b | 0.0000 | 0.5000 | 0.5001 | 0.0043 | 0.0049 | 0.0080 | 0.0057 | 0.45 |
| Po c | 0.7053 | 0.7500 | 0.4199 | 0.0051 | 0.0052 | 0.0059 | 0.0054 | 0.43 |

| T (K) | Mean U of O | Mean U of Pt | Mean U of Po |
| --- | --- | --- | --- |
| 0 | 0.0034 | 0.0009 | 0.0009 |
| 100 | 0.0045 | 0.0021 | 0.0020 |
| 200 | 0.0067 | 0.0039 | 0.0037 |
| 300 | 0.0093 | 0.0057 | 0.0054 |
| 400 | 0.0119 | 0.0076 | 0.0072 |
| 600 | 0.0174 | 0.0114 | 0.0107 |
| 900 | 0.0257 | 0.0170 | 0.0160 |

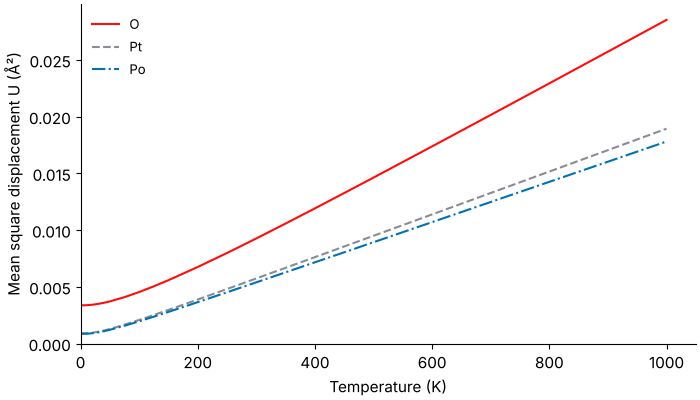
The harmonic mean square displacement along one direction in S1, averaged over directions and over each element's atoms. What remains at 0 K is zero-point motion.

### The strongest X-ray line, worked through

For 1 1 1, d = 3.4814 Å, so 2θ = 25.57° and sin θ/λ = 0.1436 per Å. Each element's sum is over its atoms in the calculated cell of 20, and holds their phases and thermal factors.

| Element | f (electrons) | Sum, real part | Imaginary part |
| --- | --- | --- | --- |
| O | 6.58 | 0.000 | −1.343 |
| Pt | 70.86 | 0.000 | 0.001 |
| Po | 75.66 | 0.000 | −3.338 |

Adding f times each sum gives |F| = 261.3 electrons. The line's strength is |F|² times the number of equivalent reflections, 8, times the Lorentz and polarisation factor (1 + cos²2θ)/(sin²θ·cos θ) = 38.0.

### Lines

From 2θ = 3.1° to 70°, 56 distinct reflections reach 1% of the strongest for X-rays. Reflections that overlap are listed apart.

| h k l | d (Å) | 2θ (°) | Equivalents | X-ray F (electrons) | X-ray strength (strongest = 100) |
| --- | --- | --- | --- | --- | --- |
| 1 0 1 | 4.1564 | 21.36 | 4 | 223.4 | 53.2 |
| 2 1 0 | 3.9156 | 22.69 | 4 | 140.3 | 18.5 |
| 0 1 1 | 3.7175 | 23.92 | 4 | 121.0 | 12.3 |
| 1 1 1 | 3.4814 | 25.57 | 8 | 261.3 | 100.0 |
| 2 0 1 | 3.3646 | 26.47 | 4 | 51.4 | 1.8 |
| 2 1 1 | 2.9754 | 30.01 | 8 | 122.6 | 15.7 |
| 3 0 1 | 2.6814 | 33.39 | 4 | 450.3 | 83.9 |
| 2 2 0 | 2.6811 | 33.39 | 4 | 479.5 | 95.1 |
| 1 2 1 | 2.5286 | 35.47 | 8 | 317.1 | 72.9 |
| 4 0 0 | 2.4816 | 36.17 | 2 | 335.9 | 19.6 |
| 3 1 1 | 2.4716 | 36.32 | 8 | 150.1 | 15.5 |
| 2 2 1 | 2.3135 | 38.90 | 8 | 122.2 | 8.8 |
| 4 1 0 | 2.3125 | 38.92 | 4 | 259.5 | 19.9 |
| 0 0 2 | 2.2885 | 39.34 | 2 | 350.6 | 17.7 |
| 1 0 2 | 2.2300 | 40.42 | 4 | 201.0 | 11.0 |
| 4 0 1 | 2.1815 | 41.35 | 4 | 74.9 | 1.4 |
| 1 1 2 | 2.1049 | 42.93 | 8 | 76.5 | 2.8 |
| 2 0 2 | 2.0782 | 43.51 | 4 | 139.4 | 4.5 |
| 4 1 1 | 2.0640 | 43.83 | 8 | 69.3 | 2.2 |
| 3 2 1 | 2.0516 | 44.11 | 8 | 79.6 | 2.8 |
| 2 1 2 | 1.9758 | 45.89 | 8 | 78.4 | 2.5 |
| 4 2 0 | 1.9578 | 46.34 | 4 | 123.1 | 3.0 |
| 2 3 0 | 1.9527 | 46.47 | 4 | 114.0 | 2.6 |
| 0 3 1 | 1.9267 | 47.13 | 4 | 115.3 | 2.6 |
| 1 3 1 | 1.8914 | 48.07 | 8 | 221.5 | 18.1 |
| 3 0 2 | 1.8822 | 48.32 | 4 | 161.1 | 4.7 |
| 1 2 2 | 1.8270 | 49.87 | 8 | 199.5 | 13.5 |
| 3 1 2 | 1.8051 | 50.52 | 8 | 163.5 | 8.8 |
| 4 2 1 | 1.8001 | 50.67 | 8 | 128.0 | 5.4 |
| 2 3 1 | 1.7961 | 50.79 | 8 | 109.3 | 3.9 |
| 2 2 2 | 1.7407 | 52.53 | 8 | 355.7 | 38.1 |
| 4 0 2 | 1.6823 | 54.50 | 4 | 303.8 | 12.8 |
| 3 3 1 | 1.6650 | 55.12 | 8 | 132.6 | 4.7 |
| 6 0 0 | 1.6544 | 55.50 | 2 | 271.4 | 4.9 |
| 4 1 2 | 1.6266 | 56.53 | 8 | 112.0 | 3.2 |
| 3 2 2 | 1.6205 | 56.76 | 8 | 145.7 | 5.4 |
| 4 3 0 | 1.6137 | 57.03 | 4 | 220.8 | 6.1 |
| 6 1 0 | 1.6013 | 57.51 | 4 | 247.3 | 7.5 |
| 0 4 0 | 1.5930 | 57.84 | 2 | 503.5 | 15.3 |
| 5 2 1 | 1.5812 | 58.31 | 8 | 434.1 | 44.7 |
| 6 0 1 | 1.5559 | 59.35 | 4 | 112.2 | 1.4 |
| 1 0 3 | 1.5080 | 61.44 | 4 | 200.0 | 4.2 |
| 4 2 2 | 1.4877 | 62.37 | 8 | 171.5 | 6.0 |
| 1 4 1 | 1.4875 | 62.38 | 8 | 163.2 | 5.4 |
| 2 3 2 | 1.4855 | 62.47 | 8 | 74.7 | 1.1 |
| 0 1 3 | 1.4838 | 62.55 | 4 | 227.8 | 5.3 |
| 6 2 0 | 1.4683 | 63.29 | 4 | 223.1 | 4.9 |
| 5 1 2 | 1.4598 | 63.70 | 8 | 177.6 | 6.1 |
| 2 0 3 | 1.4583 | 63.77 | 4 | 148.3 | 2.1 |
| 2 1 3 | 1.4216 | 65.62 | 8 | 191.5 | 6.7 |
| 3 3 2 | 1.4087 | 66.30 | 8 | 144.8 | 3.7 |
| 6 2 1 | 1.3981 | 66.87 | 8 | 94.5 | 1.6 |
| 3 0 3 | 1.3855 | 67.56 | 4 | 211.9 | 3.9 |
| 3 4 1 | 1.3696 | 68.45 | 8 | 350.1 | 20.5 |
| 1 2 3 | 1.3630 | 68.82 | 8 | 217.5 | 7.8 |
| 7 0 1 | 1.3545 | 69.32 | 4 | 378.4 | 11.7 |

## Limits

Texture, absorption, anomalous scattering and diffuse scattering are left out. As relaxed in the potential, S1 has only the symmetry P1 within the tolerance used, so tensors' entries that DFT's Pnma forbids, and small differences between its equal sites, shouldn't be trusted. This potential isn't exactly invariant under rotation, so that need not be a real distortion. No separate long-range electric term is added to the phonons, so the splitting of longitudinal from transverse optical modes is missing at Γ and rough near it. No neutron scattering length is tabulated for Po in pymatgen, so there is no neutron pattern.
